# Piezoelectricity, polarisation and second harmonics: Mn3Sn2SO9, polymorph S1

The nominal charges in Mn3Sn2SO9 are Mn +4, Sn +4, S -2 and O -2.

## Strained cells

The point group 2 has no inversion centre, so a strain can polarise the crystal. The relaxed cell was strained in each of the six ways, in both senses, with the atoms held at their fractional places. Each cell gave its polarisation as a Berry phase, its stress and its forces, in r²SCAN+rVV10 with a Hubbard U of 3.07 eV on Mn in our DFT code, on a mesh of 6×4×3 k-points. Shears are engineering strains, and a positive stress is a tension. The phases are along the cell's three vectors, in cycles, and only their changes mean anything. For each cell our DFT code printed the axis, the mesh, and the electronic, ionic and total phases, and returned the stress in GPa, as xx, yy, zz, yz, xz and xy, and the forces in eV/Å:

```
strain xx +1%
b1 6×4×3 0.07257731 137.75130345 137.82388076
b2 6×4×3 0.03209741 138.96790263 139.00000004
b3 6×4×3 -0.07651943 130.07651935 129.99999992
stress 3.3998 1.0239 1.1264 0.0242 0.0000 0.0000
O1 -0.01290 0.05547 0.01624
O2 0.03522 -0.07034 -0.00019
O3 0.09753 0.08701 0.01734
O4 0.04768 -0.01094 -0.03331
O5 -0.07198 0.00000 0.00000
O6 -0.01290 -0.05547 -0.01624
O7 -0.05287 0.00000 0.00000
O8 0.09753 -0.08701 -0.01734
O9 0.04767 0.01093 0.03331
O10 0.03521 0.07034 0.00018
O11 0.17264 0.00314 -0.07341
O12 0.17263 -0.00314 0.07340
O13 -0.44603 -0.13656 -0.09586
O14 -0.44605 0.13656 0.09584
O15 -0.09672 0.09573 0.00595
O16 0.05808 -0.00633 0.03776
O17 0.05809 0.00633 -0.03777
O18 -0.09673 -0.09573 -0.00595
S1 0.22007 -0.20929 -0.11766
S2 0.22006 0.20928 0.11768
Mn1 -0.00979 0.01138 -0.01812
Mn2 -0.00573 -0.00556 -0.02888
Mn3 -0.00575 0.00555 0.02888
Mn4 -0.00979 -0.01137 0.01812
Mn5 0.03822 -0.00551 0.03638
Mn6 0.03823 0.00552 -0.03639
Sn1 -0.01161 -0.00722 0.05913
Sn2 -0.02420 0.00674 -0.04911
Sn3 -0.02420 -0.00673 0.04910
Sn4 -0.01160 0.00722 -0.05914

strain xx -1%
b1 6×4×3 0.07434427 137.75130345 137.82564772
b2 6×4×3 0.03209745 138.96790263 139.00000008
b3 6×4×3 -0.07651920 130.07651935 130.00000015
stress -3.6189 -1.1191 -1.2270 -0.0275 0.0000 0.0000
O1 0.02435 -0.06325 -0.01869
O2 -0.04753 0.08138 -0.00093
O3 -0.11865 -0.09877 -0.02002
O4 -0.04706 0.01386 0.03633
O5 0.07227 0.00000 0.00000
O6 0.02435 0.06325 0.01869
O7 0.05230 0.00000 0.00000
O8 -0.11865 0.09877 0.02001
O9 -0.04705 -0.01386 -0.03633
O10 -0.04753 -0.08137 0.00092
O11 -0.17918 -0.00384 0.07935
O12 -0.17916 0.00384 -0.07935
O13 0.48008 0.15265 0.10589
O14 0.48010 -0.15265 -0.10588
O15 0.10706 -0.10608 -0.00694
O16 -0.05410 0.00435 -0.03987
O17 -0.05411 -0.00436 0.03987
O18 0.10705 0.10608 0.00694
S1 -0.24660 0.22892 0.12906
S2 -0.24658 -0.22891 -0.12908
Mn1 0.01201 -0.01190 0.02020
Mn2 0.00112 0.00703 0.03084
Mn3 0.00113 -0.00704 -0.03084
Mn4 0.01201 0.01190 -0.02020
Mn5 -0.03838 0.00763 -0.03985
Mn6 -0.03838 -0.00763 0.03984
Sn1 0.02186 0.00899 -0.06407
Sn2 0.02270 -0.00712 0.05264
Sn3 0.02271 0.00712 -0.05264
Sn4 0.02185 -0.00899 0.06408

strain yy +1%
b1 6×4×3 0.07327045 137.75130345 137.82457391
b2 6×4×3 0.03209747 138.96790263 139.00000010
b3 6×4×3 -0.07651933 130.07651935 130.00000002
stress 1.0264 2.3132 0.9609 -0.0541 0.0000 0.0000
O1 0.00234 0.07781 0.00507
O2 -0.01520 -0.08758 0.01634
O3 0.01549 0.07454 0.01335
O4 0.02019 -0.03037 -0.03575
O5 -0.03955 0.00000 0.00000
O6 0.00234 -0.07781 -0.00507
O7 -0.00291 0.00000 0.00000
O8 0.01549 -0.07454 -0.01335
O9 0.02019 0.03037 0.03575
O10 -0.01520 0.08758 -0.01635
O11 -0.00131 -0.07698 0.01940
O12 -0.00131 0.07698 -0.01941
O13 -0.04706 -0.04878 -0.04094
O14 -0.04707 0.04879 0.04093
O15 -0.03269 0.12247 -0.00195
O16 0.02248 -0.06329 0.04389
O17 0.02248 0.06329 -0.04390
O18 -0.03269 -0.12247 0.00195
S1 0.00557 -0.28148 0.02942
S2 0.00557 0.28148 -0.02942
Mn1 -0.00817 0.05246 -0.00017
Mn2 -0.00886 0.05625 0.01687
Mn3 -0.00887 -0.05625 -0.01687
Mn4 -0.00817 -0.05246 0.00016
Mn5 0.03534 0.07858 -0.01453
Mn6 0.03535 -0.07858 0.01453
Sn1 0.05135 0.03186 0.00549
Sn2 -0.01823 -0.00406 0.07108
Sn3 -0.01824 0.00406 -0.07109
Sn4 0.05135 -0.03186 -0.00549

strain yy -1%
b1 6×4×3 0.07353616 137.75130345 137.82483961
b2 6×4×3 0.03209744 138.96790263 139.00000007
b3 6×4×3 -0.07651928 130.07651935 130.00000007
stress -1.1158 -2.4065 -1.0523 0.0723 0.0000 0.0000
O1 -0.00246 -0.07868 -0.00662
O2 0.01733 0.08641 -0.01776
O3 -0.01658 -0.07500 -0.01253
O4 -0.02214 0.03449 0.04074
O5 0.04582 0.00000 0.00000
O6 -0.00246 0.07867 0.00662
O7 0.00398 0.00000 0.00001
O8 -0.01658 0.07500 0.01252
O9 -0.02213 -0.03449 -0.04075
O10 0.01733 -0.08640 0.01776
O11 0.00325 0.07958 -0.02064
O12 0.00325 -0.07959 0.02063
O13 0.04694 0.04904 0.04283
O14 0.04694 -0.04905 -0.04283
O15 0.03502 -0.12459 0.00288
O16 -0.02672 0.06512 -0.04494
O17 -0.02672 -0.06512 0.04494
O18 0.03502 0.12458 -0.00288
S1 -0.00273 0.28738 -0.03347
S2 -0.00273 -0.28739 0.03347
Mn1 0.00857 -0.05611 0.00010
Mn2 0.00908 -0.06325 -0.01891
Mn3 0.00907 0.06324 0.01891
Mn4 0.00858 0.05611 -0.00010
Mn5 -0.03881 -0.08605 0.01692
Mn6 -0.03880 0.08605 -0.01693
Sn1 -0.05403 -0.03594 -0.00723
Sn2 0.01838 0.00456 -0.07917
Sn3 0.01838 -0.00455 0.07918
Sn4 -0.05404 0.03594 0.00723

strain zz +1%
b1 6×4×3 0.07645646 137.75130345 137.82775992
b2 6×4×3 0.03209746 138.96790263 139.00000009
b3 6×4×3 -0.07651923 130.07651935 130.00000013
stress 1.1384 0.9688 2.5527 -0.0102 0.0000 0.0000
O1 0.01060 0.06142 0.06973
O2 -0.02557 -0.03462 0.04438
O3 -0.00793 0.04686 0.08161
O4 0.01085 -0.04519 -0.11790
O5 -0.02258 0.00000 0.00000
O6 0.01060 -0.06142 -0.06973
O7 -0.05797 0.00000 0.00000
O8 -0.00793 -0.04686 -0.08161
O9 0.01085 0.04519 0.11790
O10 -0.02557 0.03463 -0.04438
O11 0.13456 -0.00190 -0.23400
O12 0.13456 0.00190 0.23401
O13 -0.02216 -0.00739 -0.07486
O14 -0.02216 0.00739 0.07485
O15 -0.01494 0.05231 -0.06450
O16 0.04817 -0.08026 0.14533
O17 0.04817 0.08026 -0.14533
O18 -0.01494 -0.05230 0.06450
S1 -0.14219 -0.15153 -0.20357
S2 -0.14218 0.15154 0.20356
Mn1 0.00098 -0.00358 0.01350
Mn2 -0.01388 0.02424 -0.03823
Mn3 -0.01388 -0.02425 0.03824
Mn4 0.00099 0.00357 -0.01351
Mn5 -0.01835 -0.02148 0.01176
Mn6 -0.01835 0.02147 -0.01176
Sn1 0.07096 -0.05659 0.01503
Sn2 0.00918 0.00540 -0.05809
Sn3 0.00918 -0.00540 0.05809
Sn4 0.07095 0.05659 -0.01503

strain zz -1%
b1 6×4×3 0.07036295 137.75130345 137.82166640
b2 6×4×3 0.03209744 138.96790263 139.00000007
b3 6×4×3 -0.07651942 130.07651935 129.99999993
stress -1.2144 -1.0444 -2.7431 0.0067 0.0000 0.0000
O1 -0.01393 -0.06870 -0.07628
O2 0.02941 0.04106 -0.04793
O3 0.01183 -0.05252 -0.09001
O4 -0.01249 0.05067 0.12540
O5 0.02743 0.00000 0.00001
O6 -0.01393 0.06870 0.07628
O7 0.07192 0.00000 0.00001
O8 0.01183 0.05252 0.09001
O9 -0.01249 -0.05068 -0.12541
O10 0.02941 -0.04105 0.04792
O11 -0.14806 0.00116 0.25480
O12 -0.14806 -0.00116 -0.25482
O13 0.01997 0.00823 0.07439
O14 0.01996 -0.00823 -0.07439
O15 0.01191 -0.05632 0.06616
O16 -0.05240 0.08558 -0.15173
O17 -0.05240 -0.08558 0.15172
O18 0.01191 0.05631 -0.06616
S1 0.15804 0.16234 0.21633
S2 0.15803 -0.16234 -0.21631
Mn1 -0.00272 0.00300 -0.01396
Mn2 0.01544 -0.02607 0.04470
Mn3 0.01543 0.02606 -0.04470
Mn4 -0.00272 -0.00299 0.01396
Mn5 0.02170 0.02498 -0.01508
Mn6 0.02170 -0.02498 0.01509
Sn1 -0.07624 0.05990 -0.01842
Sn2 -0.01212 -0.00458 0.06832
Sn3 -0.01212 0.00459 -0.06832
Sn4 -0.07623 -0.05990 0.01842

strain yz +2%
b1 6×4×3 0.07379254 137.75130345 137.82509599
b2 6×4×3 0.03209746 138.96790263 139.00000009
b3 6×4×3 -0.07651931 130.07651935 130.00000004
stress 0.0062 -0.2054 -0.0925 1.9003 0.0000 0.0000
O1 0.02011 0.07025 0.12560
O2 0.07642 0.09311 -0.12328
O3 -0.00286 0.05765 0.09419
O4 0.07044 -0.11031 -0.09715
O5 0.05699 0.00000 0.00001
O6 0.02011 -0.07025 -0.12560
O7 -0.09969 0.00000 0.00000
O8 -0.00286 -0.05765 -0.09419
O9 0.07044 0.11031 0.09716
O10 0.07642 -0.09310 0.12328
O11 0.04909 -0.03287 -0.03368
O12 0.04910 0.03287 0.03368
O13 -0.08061 -0.09180 -0.04129
O14 -0.08060 0.09180 0.04128
O15 -0.02122 -0.01885 0.12193
O16 -0.12465 0.11320 -0.16929
O17 -0.12466 -0.11319 0.16928
O18 -0.02123 0.01884 -0.12193
S1 0.18102 0.08192 -0.39745
S2 0.18102 -0.08192 0.39747
Mn1 -0.08661 -0.01056 -0.01366
Mn2 0.02747 0.09399 0.02798
Mn3 0.02746 -0.09400 -0.02797
Mn4 -0.08661 0.01056 0.01364
Mn5 -0.04962 -0.09543 -0.04142
Mn6 -0.04962 0.09543 0.04140
Sn1 0.01660 -0.01641 -0.10262
Sn2 -0.05423 0.21923 -0.02791
Sn3 -0.05423 -0.21923 0.02791
Sn4 0.01660 0.01642 0.10263

strain yz -2%
b1 6×4×3 0.07313840 137.75130345 137.82444185
b2 6×4×3 0.03209743 138.96790263 139.00000006
b3 6×4×3 -0.07651931 130.07651935 130.00000004
stress -0.0965 0.0477 -0.0589 -1.8876 0.0000 0.0000
O1 -0.02172 -0.08157 -0.13598
O2 -0.06988 -0.08196 0.11420
O3 0.00351 -0.06151 -0.09813
O4 -0.07662 0.11981 0.11203
O5 -0.04372 0.00001 0.00000
O6 -0.02172 0.08157 0.13598
O7 0.11164 0.00000 0.00001
O8 0.00351 0.06151 0.09813
O9 -0.07661 -0.11982 -0.11204
O10 -0.06988 0.08196 -0.11421
O11 -0.04857 0.03401 0.03013
O12 -0.04856 -0.03401 -0.03013
O13 0.07861 0.08972 0.04289
O14 0.07860 -0.08971 -0.04289
O15 0.01989 0.00787 -0.11876
O16 0.10843 -0.10326 0.15426
O17 0.10844 0.10326 -0.15426
O18 0.01989 -0.00786 0.11876
S1 -0.16499 -0.05839 0.37863
S2 -0.16500 0.05839 -0.37865
Mn1 0.08273 0.00767 0.01275
Mn2 -0.02843 -0.09979 -0.02945
Mn3 -0.02845 0.09978 0.02944
Mn4 0.08274 -0.00767 -0.01275
Mn5 0.05136 0.09313 0.04296
Mn6 0.05137 -0.09314 -0.04296
Sn1 -0.02366 0.01166 0.10243
Sn2 0.05537 -0.22128 0.02087
Sn3 0.05536 0.22128 -0.02087
Sn4 -0.02366 -0.01167 -0.10243

strain xz +2%
b1 6×4×3 0.07342797 137.75130345 137.82473142
b2 6×4×3 0.03228089 138.96790263 139.00018352
b3 6×4×3 -0.07091052 130.07651935 130.00560883
stress -0.0964 -0.0344 -0.0604 -0.0019 1.9250 -0.0259
O1 0.05223 -0.00034 0.00590
O2 0.02285 0.08246 -0.04406
O3 0.06551 -0.01978 -0.00727
O4 -0.06842 0.07705 0.03680
O5 0.00300 0.05042 -0.07739
O6 -0.05639 0.00605 0.01207
O7 0.00680 -0.10223 -0.17864
O8 -0.06064 -0.01542 0.00014
O9 0.06480 0.07262 0.03195
O10 -0.01872 0.07320 -0.03559
O11 -0.19599 0.03815 0.24494
O12 0.16886 0.03195 0.21804
O13 -0.21222 -0.05915 -0.10021
O14 0.22916 -0.05997 -0.10670
O15 -0.00877 0.00944 -0.02324
O16 0.10044 -0.08546 0.12146
O17 -0.11497 -0.09049 0.12859
O18 0.00834 0.01556 -0.02506
S1 -0.24965 0.13735 -0.20926
S2 0.26839 0.12059 -0.23508
Mn1 -0.02777 -0.09128 0.01256
Mn2 -0.04767 0.06377 -0.04261
Mn3 0.05302 0.06390 -0.04602
Mn4 0.02420 -0.09418 0.01253
Mn5 0.08395 -0.04512 -0.00722
Mn6 -0.08236 -0.04878 -0.00529
Sn1 0.11004 0.01435 0.14959
Sn2 -0.10085 -0.07697 0.01126
Sn3 0.10172 -0.07612 0.00550
Sn4 -0.11889 0.00843 0.15228

strain xz -2%
b1 6×4×3 0.07324488 137.75130345 137.82454833
b2 6×4×3 0.03191400 138.96790263 138.99981663
b3 6×4×3 -0.08212810 130.07651935 129.99439125
stress -0.0964 -0.0344 -0.0604 -0.0019 -1.9250 0.0259
O1 -0.05638 -0.00605 -0.01207
O2 -0.01872 -0.07320 0.03559
O3 -0.06066 0.01542 -0.00014
O4 0.06479 -0.07263 -0.03196
O5 0.00300 -0.05042 0.07739
O6 0.05224 0.00034 -0.00590
O7 0.00679 0.10223 0.17866
O8 0.06550 0.01979 0.00726
O9 -0.06841 -0.07705 -0.03680
O10 0.02284 -0.08245 0.04405
O11 0.16887 -0.03195 -0.21805
O12 -0.19598 -0.03815 -0.24494
O13 0.22920 0.05998 0.10671
O14 -0.21219 0.05913 0.10019
O15 0.00834 -0.01556 0.02505
O16 -0.11497 0.09048 -0.12859
O17 0.10044 0.08546 -0.12147
O18 -0.00877 -0.00944 0.02325
S1 0.26835 -0.12059 0.23508
S2 -0.24969 -0.13735 0.20926
Mn1 0.02419 0.09418 -0.01253
Mn2 0.05302 -0.06390 0.04602
Mn3 -0.04769 -0.06379 0.04261
Mn4 -0.02777 0.09128 -0.01256
Mn5 -0.08236 0.04878 0.00528
Mn6 0.08394 0.04512 0.00722
Sn1 -0.11887 -0.00844 -0.15229
Sn2 0.10173 0.07612 -0.00550
Sn3 -0.10085 0.07697 -0.01127
Sn4 0.11005 -0.01434 -0.14957

strain xy +2%
b1 6×4×3 0.07330038 137.75130345 137.82460384
b2 6×4×3 0.03202917 138.96790263 138.99993180
b3 6×4×3 -0.07546976 130.07651935 130.00104959
stress -0.1026 -0.0783 -0.0478 0.0015 -0.0255 1.8898
O1 0.14362 -0.00715 0.03338
O2 -0.17562 -0.03081 0.10017
O3 0.18573 0.02854 -0.04826
O4 -0.03949 0.06856 0.13417
O5 0.00407 -0.17243 0.11848
O6 -0.14111 0.00388 0.03923
O7 0.00092 -0.05821 -0.15223
O8 -0.19302 0.03787 -0.04636
O9 0.03741 0.06592 0.12997
O10 0.17028 -0.04518 0.10157
O11 -0.00646 0.03741 0.03665
O12 0.00676 0.03373 0.03979
O13 -0.29228 -0.14132 -0.08714
O14 0.31549 -0.14891 -0.10203
O15 0.22943 -0.07374 -0.03386
O16 -0.05806 0.10386 -0.16061
O17 0.05454 0.09860 -0.15338
O18 -0.21549 -0.05147 -0.03320
S1 -0.51390 0.02065 0.21943
S2 0.48903 -0.00252 0.21944
Mn1 0.01332 -0.04774 -0.11329
Mn2 -0.07404 -0.03312 0.12088
Mn3 0.07903 -0.02983 0.12638
Mn4 -0.00998 -0.04160 -0.11583
Mn5 -0.01914 0.08753 -0.13832
Mn6 0.01603 0.08998 -0.14035
Sn1 -0.05876 0.12739 0.06354
Sn2 0.02457 -0.02678 -0.11501
Sn3 -0.02118 -0.02761 -0.11116
Sn4 0.04830 0.13453 0.06791

strain xy -2%
b1 6×4×3 0.07336866 137.75130345 137.82467211
b2 6×4×3 0.03216573 138.96790263 139.00006836
b3 6×4×3 -0.07756888 130.07651935 129.99895047
stress -0.1026 -0.0783 -0.0478 0.0015 0.0255 -1.8898
O1 -0.14111 -0.00387 -0.03923
O2 0.17029 0.04519 -0.10158
O3 -0.19303 -0.03786 0.04635
O4 0.03742 -0.06593 -0.12998
O5 0.00407 0.17243 -0.11848
O6 0.14362 0.00715 -0.03338
O7 0.00091 0.05821 0.15224
O8 0.18573 -0.02854 0.04826
O9 -0.03948 -0.06856 -0.13417
O10 -0.17562 0.03080 -0.10018
O11 0.00677 -0.03373 -0.03980
O12 -0.00646 -0.03741 -0.03665
O13 0.31549 0.14891 0.10204
O14 -0.29229 0.14132 0.08713
O15 -0.21549 0.05147 0.03320
O16 0.05453 -0.09859 0.15337
O17 -0.05807 -0.10387 0.16061
O18 0.22943 0.07374 0.03386
S1 0.48905 0.00252 -0.21943
S2 -0.51388 -0.02066 -0.21944
Mn1 -0.01000 0.04160 0.11582
Mn2 0.07904 0.02983 -0.12638
Mn3 -0.07405 0.03311 -0.12089
Mn4 0.01332 0.04774 0.11330
Mn5 0.01601 -0.08999 0.14035
Mn6 -0.01916 -0.08752 0.13832
Sn1 0.04830 -0.13453 -0.06791
Sn2 -0.02119 0.02761 0.11116
Sn3 0.02457 0.02677 0.11501
Sn4 -0.05875 -0.12739 -0.06354
```

A change of one cycle is a polarisation of one electron's charge times that vector over the volume. For the strain xz the phases change by 0.00018, 0.00037, 0.01122 over 4%. Multiplying by the unstrained vectors, dividing by 373.90 Å³ and by the strain, and taking 1 e/Å² as 16.022 C/m² gives 0.000, -0.011, 0.104 C/m² along x, y and z. Here and below a 3×6 matrix has the polarisation along x, y and z as rows and the strains xx, yy, zz, yz, xz and xy as columns. With the atoms held, and averaged over the symmetry, the piezoelectric tensor e in C/m² is:

```
-0.020  -0.003   0.070   0.004   0.000   0.000
 0.000   0.000   0.000   0.000  -0.011  -0.004
 0.000   0.000   0.000   0.000   0.104   0.019
```

Real atoms don't stay put. The strain's forces on them, Λ, shift them by Φ⁻¹Λ, where Φ is the force constants, and the Born charges turn those shifts into a polarisation. The shifts, in Å for a strain of 1, are the following for one atom of each site, along x, y and z:

| Site | xx | yy | zz | yz | xz | xy |
| --- | --- | --- | --- | --- | --- | --- |
| O1 | -0.12 0.44 0.13 | 0.36 0.76 -0.56 | -0.19 0.54 1.80 | -0.19 -0.02 1.87 | 0.79 -0.07 0.12 | 1.10 0.22 0.35 |
| O2 | -0.02 -0.57 -0.48 | -0.16 -1.12 -0.44 | -0.63 0.45 0.33 | -0.02 0.08 0.02 | 0.49 -0.05 -0.38 | -0.55 0.22 0.34 |
| O3 | -0.12 0.88 -0.33 | -0.11 1.07 0.21 | -0.69 0.16 -0.07 | -0.10 0.20 -0.03 | 0.13 0.06 -0.15 | 0.38 -0.05 0.10 |
| O4 | 0.87 0.38 -0.45 | 0.49 0.04 0.22 | -0.09 0.25 -1.76 | -0.38 0.07 -1.31 | -0.94 -0.45 0.31 | -0.48 0.41 -0.13 |
| O5 | -1.25 0.00 0.00 | -0.55 0.00 0.00 | -0.89 0.00 0.00 | -0.19 0.00 0.00 | 0.00 0.26 -0.13 | 0.00 -0.95 -0.12 |
| O7 | -0.70 0.00 0.00 | -0.50 0.00 0.00 | -0.37 0.00 0.00 | -0.10 0.00 0.00 | 0.00 0.55 -0.79 | 0.00 -0.47 0.31 |
| O11 | 2.17 -0.38 1.26 | 0.45 -0.95 0.81 | 2.08 0.45 1.19 | 1.31 -0.75 1.93 | -0.74 -0.04 0.59 | 1.02 0.32 0.11 |
| O13 | -0.88 1.15 -0.74 | -0.40 1.82 0.15 | 1.63 -0.50 -0.70 | 1.17 -1.16 0.88 | -0.97 1.21 0.22 | 0.92 -0.28 0.14 |
| O15 | -1.25 0.53 0.10 | -0.08 0.78 0.13 | -0.72 0.52 -0.19 | -0.17 -0.03 1.56 | -0.08 -0.05 -0.03 | 1.44 0.10 -0.03 |
| O16 | -0.38 0.96 1.14 | -0.75 1.20 1.06 | 0.68 1.15 2.49 | 0.30 0.00 1.75 | -0.27 0.44 0.54 | 0.96 -0.68 -0.37 |
| S1 | 0.24 -0.82 -0.24 | -0.07 -1.49 -0.05 | 0.61 -0.64 -1.22 | 0.87 0.61 -1.73 | 0.39 0.60 0.07 | -1.45 -0.27 0.36 |
| Mn1 | 0.27 0.16 -0.10 | 0.26 1.11 -0.32 | -1.01 -0.26 1.24 | -1.99 -0.05 0.74 | -0.47 -1.11 0.41 | 0.45 0.20 -1.83 |
| Mn2 | -0.41 0.08 -1.07 | -0.34 1.48 0.41 | -0.19 0.03 -1.43 | 0.33 0.43 0.89 | -0.56 0.96 -0.40 | 0.55 -0.49 0.23 |
| Mn5 | 1.11 -0.02 1.02 | 0.73 1.01 -0.62 | -0.27 -0.11 1.84 | -0.63 0.25 1.07 | 2.29 -1.71 -0.81 | -0.80 1.28 0.29 |
| Sn1 | -0.44 -0.36 0.17 | 0.00 0.32 0.06 | -0.21 -0.84 -0.34 | -0.02 0.09 -0.82 | 0.00 0.20 -0.02 | -0.34 0.01 0.21 |
| Sn2 | -0.05 0.06 -0.37 | 0.15 0.25 0.64 | -0.35 -0.28 -0.75 | -0.34 0.56 -0.73 | -0.64 -0.40 -0.02 | -0.08 -0.28 0.13 |

They add this to e, in C/m²:

```
 0.296   0.203  -0.290  -0.420   0.000   0.000
 0.000   0.000   0.000   0.000  -0.401   0.086
 0.000   0.000   0.000   0.000  -0.324  -0.183
```

So the whole tensor is:

```
 0.276   0.200  -0.220  -0.416   0.000   0.000
 0.000   0.000   0.000   0.000  -0.412   0.082
 0.000   0.000   0.000   0.000  -0.220  -0.164
```

Its largest entry has a size of 0.42 ± 0.01 C/m². Worked out again, it changes by 0.004 with every frequency raised by 0.34%, as the tests moved the first frozen mode, with its noise added in quadrature.

The same shifts lower the elastic constants by ΛᵀΦ⁻¹Λ/V, from a mean of 283.9 GPa for C₁₁, C₂₂ and C₃₃ with the atoms held to 176.2. At zero field, in GPa, they are:

```
225.0   62.2   73.8   -3.5    0.0    0.0
 62.2  145.1   84.5   -2.6    0.0    0.0
 73.8   84.5  158.5  -23.4    0.0    0.0
 -3.5   -2.6  -23.4   29.0    0.0    0.0
  0.0    0.0    0.0    0.0   48.5    2.7
  0.0    0.0    0.0    0.0    2.7   26.7
```

The response to a stress is d = e C⁻¹, in pC/N:

```
  2.21    4.65   -7.85  -19.98    0.00    0.00
  0.00    0.00    0.00    0.00   -8.72    3.97
  0.00    0.00    0.00    0.00   -4.22   -5.72
```

Over all directions, the largest longitudinal coefficient, the charge on two faces for a force across them, is 8.0 ± 0.3 pC/N, along (-0.55, 0.42, 0.73). Worked out again, it changes by 0.26 with every frequency raised by 0.34%, as the tests moved the first frozen mode, with its noise added in quadrature. The strained cells' mesh, cutoff and step weren't tested, and aren't in these error bars. In Kelvin's form, which doubles the shear constants, the lowest eigenvalue of the elastic constants is 39.3 GPa.

The log of the vibrations tells of the spins and the U.

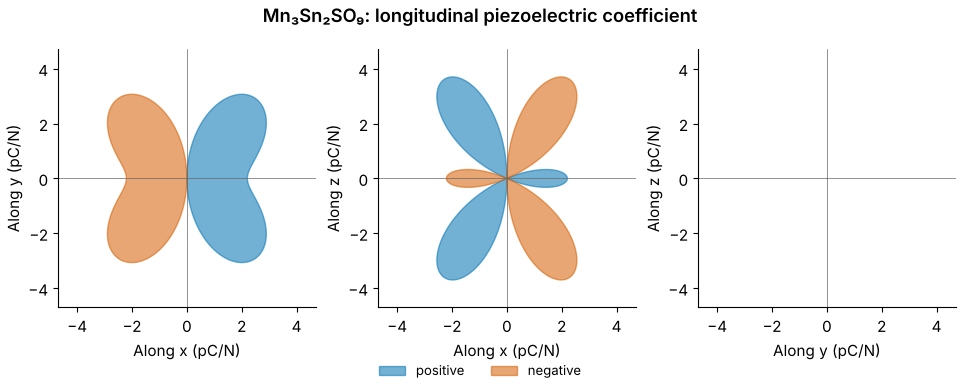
The longitudinal piezoelectric coefficient of polymorph S1 of Mn3Sn2SO9 in the three Cartesian planes. The distance from the centre is its size along that direction, and the colour its sign. A plane that looks empty has almost none.

## Polarisation

The point group 2 is polar. A polarisation has a meaning only against a non-polar reference, and the nearest centrosymmetric arrangement that was found in this cell needs an atom to move by 0.89 Å, so none is given.

## Second harmonics

The second-harmonic coefficients weren't calculated in these runs, since third-order perturbation theory was used only without spin.

The error bars are numerical, and rounded up. They leave out the functional's own error, which is usually the larger, and all effects of temperature.

These are this log's own runs. The modes and the unstrained crystal's tensors are from those of the earlier logs, whose wall times name their builds.

```
Our DFT code, r²SCAN+rVV10+U with spin, the stress and forces of a strained cell: 30 atoms (C2 at rest), 6×4×3 k-points, 500 eV, 33 s (median of 12 runs) on one NVIDIA H100 GPU
```

## Limits

All values are at 0 K, for a single domain.
